# The electronic properties of each polymorph of ZrBClO3

The nominal charges in ZrBClO3 are Zr +4, B +3, Cl -1 and O -2. A search with a learned interatomic potential found its low states, of which a few were chosen to stand for the rest. The states were relaxed in DFT (VASP 6.6.1, r²SCAN+rVV10, PAW, a cutoff of 600 eV, no spin-orbit coupling and no U), keeping their symmetry. They were picked by the potential's energies, as the lowest states of the close polymorphs and of some unlike ones, so some low states are left out. The relaxations used a coarser k-mesh than the final energies and bands. A structure is given by its space group, its conventional cell in Å and degrees, and one atom of each site, with its Wyckoff position and fractional coordinates. Wave vectors and meshes refer to the primitive cell that was calculated, which isn't always the one printed. An atom's neighbours are those within 1.2 times the distance of its nearest, with each distance scaled by the two atoms' covalent radii, and any within the sum of those radii.

The states, with their space group (at a looser tolerance than in the listed structures), their energy in meV per atom above the lowest in DFT and in the learned potential, their volume in Å³/atom, and their r²SCAN+rVV10 gap in eV:
S1 (an ordered state), Pnma: 0.0, 0.0, 14.89, 4.28 (6.80 in the hybrid)
S3 (an ordered state), P212121: +16.4, +21.9, 13.58, 4.38 (6.92 in the hybrid)
S4 (an ordered state), P21/c: +17.2, +23.9, 11.54, 3.87 (6.20 in the hybrid)
S2 (an ordered state), P21/c: +19.6, +18.8, 14.99, 4.27 (6.58 in the hybrid)
The hybrid's share of exact exchange is 1/ε∞. For S2, S3 and S4 it was taken from another low structure's ε∞. Any other ordering takes its framework's.

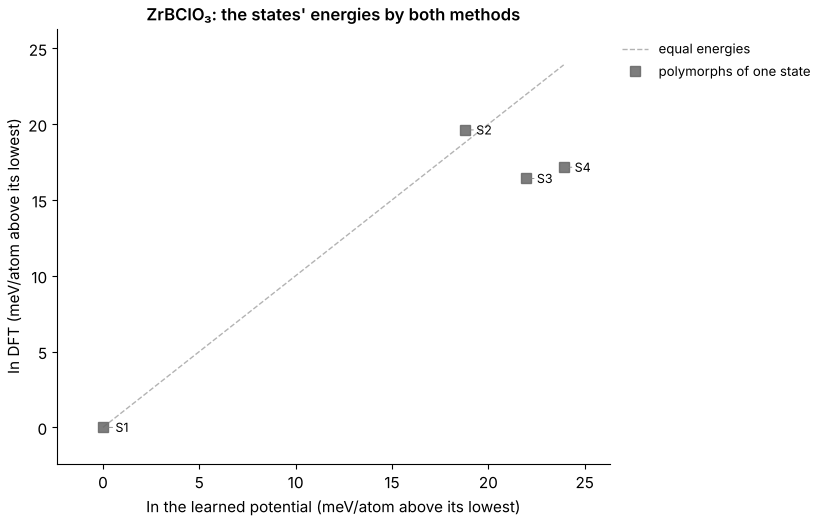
The static energies of the 4 states relaxed in r²SCAN+rVV10 against the learned potential's, by polymorph. Both put S1 lowest. After a common shift the two differ by 3.3 meV/atom, as a root mean square.

## Each polymorph's properties

The polymorphs' properties are for static structures, with no thermal expansion and no shift of the gap by vibrations.

Polymorph S1, which is taken as one ordered structure:
volume: 14.89 Å³/atom
r²SCAN+rVV10 gap: 4.276 eV
r²SCAN+rVV10 direct gap: 4.372 eV
gap in the hybrid: 6.798 eV
mean inverse hole mass: 0.67 per electron mass
mean inverse electron mass: 0.40 per electron mass
framework's ε∞: 3.47

Polymorph S3, which is taken as one ordered structure:
volume: 13.58 Å³/atom
r²SCAN+rVV10 gap: 4.384 eV
r²SCAN+rVV10 direct gap: 4.577 eV
gap in the hybrid: 6.925 eV
mean inverse hole mass: 0.29 per electron mass
mean inverse electron mass: 0.51 per electron mass

Polymorph S4, which is taken as one ordered structure:
volume: 11.54 Å³/atom
r²SCAN+rVV10 gap: 3.872 eV
r²SCAN+rVV10 direct gap: 3.872 eV
gap in the hybrid: 6.204 eV
mean inverse hole mass: 0.72 per electron mass
mean inverse electron mass: 0.49 per electron mass

Polymorph S2, which is taken as one ordered structure:
volume: 14.99 Å³/atom
r²SCAN+rVV10 gap: 4.273 eV
r²SCAN+rVV10 direct gap: 4.273 eV
gap in the hybrid: 6.583 eV
mean inverse hole mass: 0.42 per electron mass
mean inverse electron mass: 0.73 per electron mass

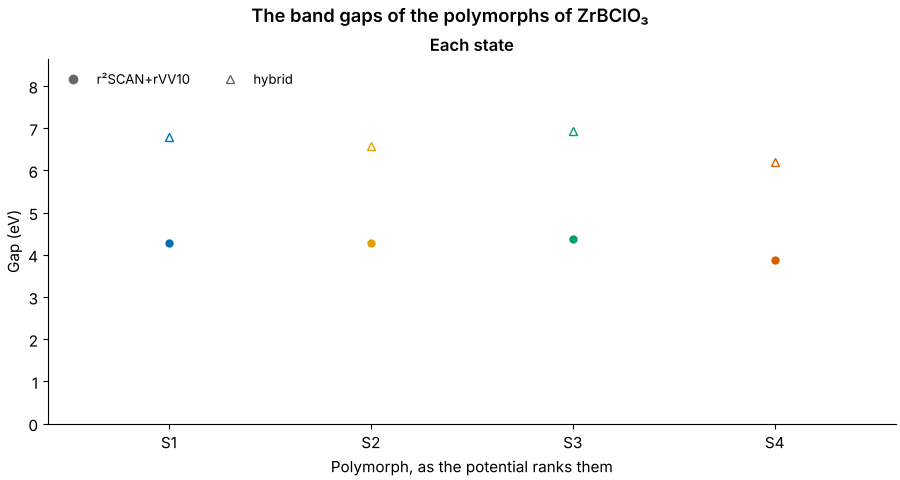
The gaps of each polymorph's states that have DFT, with the hybrid's as triangles; in r²SCAN+rVV10 S1 has 4.28 eV.

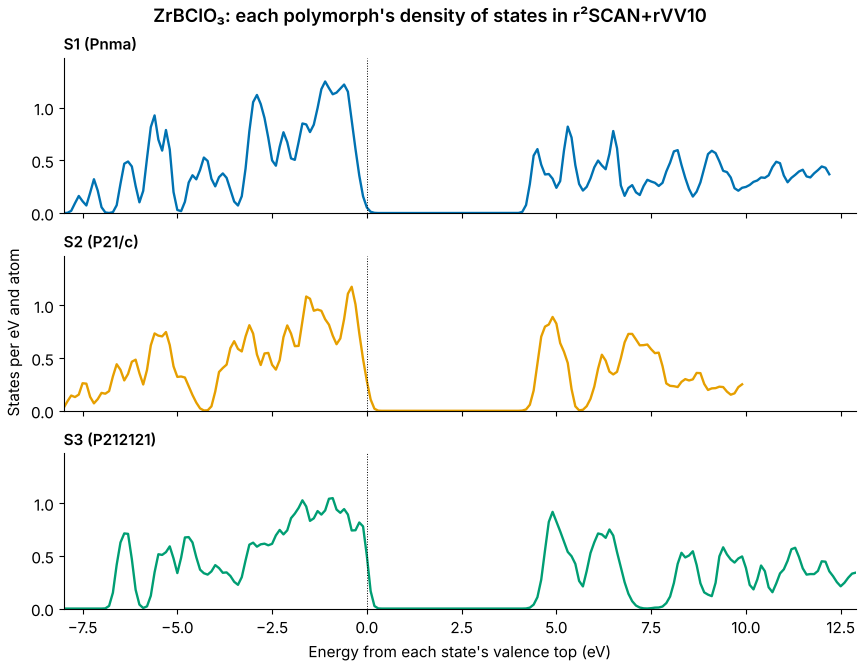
The density of states of S1, S2 and S3, the lowest 3 polymorphs in the potential at 300 K that have DFT. Each state's valence top is put at 0, and each is smeared by 0.1 eV.
